# Isotope shifts of the vibrations: KTl2Zn12Ag6Au3F36, polymorph F1-3

The nominal charges in KTl2Zn12Ag6Au3F36 are K +1, Tl +1, Zn +2, Ag +1, Au +1 and F -1.

The modes are from r²SCAN+rVV10, in our DFT code.

Changing an isotope changes the masses and leaves the force constants alone, so the shifts show which atoms each line belongs to. The dynamical matrix was built again from the force constants that were calculated for the vibrations at Γ, with each of the elements below in turn given another mass, and modes were paired by the overlap of their eigenvectors. A star marks a pair whose squared overlap is under 0.7, where the new mass mixes neighbouring modes and the shift means little. The masses are physical constants.

| Element | Usual mass (amu) | Substituted mass (amu) |
| --- | --- | --- |
| K | 39.098 | 40.962 |
| Zn | 65.380 | 67.925 |
| Ag | 107.868 | 108.905 |

| cm⁻¹ | Symmetry | K's share (%), and shift with ⁴¹K (cm⁻¹) | Zn's share (%), and shift with ⁶⁸Zn (cm⁻¹) | Ag's share (%), and shift with ¹⁰⁹Ag (cm⁻¹) |
| --- | --- | --- | --- | --- |
| 21.5 | A | 0, 0.00 | 3, -0.01 | 80, -0.08 |
| 24.4 | A | 0, 0.00 | 55, -0.26 | 2, 0.00 |
| 25.4 | A | 0, 0.00 | 3, -0.02 | 18, -0.02 |
| 29.9 | A | 0, 0.00 | 3, -0.02 | 48, -0.07 |
| 33.9 | A | 0, 0.00 | 3, -0.02 | 79, -0.13 |
| 36.9 | A | 0, 0.00 | 8, -0.06 | 36, -0.06 |
| 37.6 | A | 1, -0.01 | 7, -0.05 | 38, -0.07 |
| 38.5 | A | 0, 0.00 | 9, -0.06 | 37, -0.07 |
| 45.7 | A | 0, 0.00 | 6, -0.05 | 23, -0.05 |
| 46.2 | A | 0, 0.00 | 7, -0.06 | 51, -0.11 |
| 49.9 | A | 1, -0.02 | 9, -0.09 | 37, -0.09 |
| 50.6 | A | 0, -0.01 | 16, -0.15 | 56, -0.14 |
| 53.0 | A | 0, 0.00 | 13, -0.24 | 53, -0.14 |
| 53.6 | A | 1, -0.02 | 37, -0.32 | 13, -0.03 |
| 54.3 | A | 2, -0.02 | 16, -0.12 | 24, -0.06 |
| 56.4 | A | 0, 0.00 | 12, -0.12 | 30, -0.08 |
| 57.6 | A | 0, 0.00 | 12, -0.13 | 26, -0.07 |
| 58.4 | A | 0, 0.00 | 6, -0.07 | 46, -0.12 |
| 59.1 | A | 0, 0.00 | 6, -0.06 | 57, -0.16 |
| 61.5 | A | 1, -0.01 | 2, -0.03 | 8, -0.02 |
| 63.4 | A | 0, 0.00 | 3, -0.04 | 39, -0.12 |
| 65.4 | A | 0, 0.00 | 5, -0.06 | 45, -0.14 |
| 65.9 | A | 0, 0.00 | 4, -0.06 | 48, -0.15 |
| 68.9 | A | 3, -0.05 | 6, -0.08 | 75, -0.25 |
| 70.0 | A | 0, 0.00 | 29, -0.40 | 13, -0.04 |
| 70.9 | A | 1, -0.02 | 12, -0.15 | 36, -0.12 |
| 72.0 | A | 2, -0.04 | 7, -0.10 | 42, -0.14 |
| 73.5 | A | 3, -0.05 | 14, -0.20 | 56, -0.20 |
| 78.0 | A | 0, 0.00 | 10, -0.15 | 54, -0.20 |
| 80.2 | A | 0, 0.00 | 13, -0.20 | 52, -0.20 |
| 85.9 | A | 0, -0.01 | 53, -0.88 | 9, -0.04 |
| 87.7 | A | 2, -0.05 | 15, -0.25 | 22, -0.09 |
| 89.8 | A | 0, 0.00 | 45, -0.82 | 25, -0.11 |
| 91.9 | A | 9, -0.19 | 28, -0.48 | 22, -0.10 |
| 94.8 | A | 2, -0.04 | 32, -0.55 | 41, -0.18 |
| 97.3 | A | 2, -0.06 | 35, -0.67 | 34, -0.16 |
| 98.8 | A | 7, -0.15 | 25, -0.49 | 29, -0.14 |
| 102.2 | A | 3, -0.07 | 51, -1.00 | 13, -0.06 |
| 102.9 | A | 1, -0.02 | 56, -1.11 | 8, -0.04 |
| 103.7 | A | 1, -0.02 | 67, -1.33 | 6, -0.03 |
| 105.7 | A | 0, -0.01 | 67, -1.36 | 5, -0.02 |
| 106.8 | A | 0, 0.00 | 70, -1.43 | 6, -0.03 |
| 107.3 | A | 0, 0.00 | 57, -1.19 | 12, -0.06 |
| 107.9 | A | 0, 0.00 | 60, -1.21 | 10, -0.05 |
| 111.3 | A | 2, -0.06 | 42, -0.88 | 15, -0.08 |
| 113.8 | A | 0, 0.00 | 38, -0.83 | 20, -0.11 |
| 115.7 | A | 2, -0.05 | 36, -0.79 | 6, -0.03 |
| 117.8 | A | 0, -0.01 | 39, -0.93 | 6, -0.03 |
| 118.6 | A | 1, -0.03 | 33, -0.67 | 10, -0.06 |
| 120.4 | A | 3, -0.10 | 39, -0.90 | 5, -0.03 |
| 123.2 | A | 9, -0.26 | 20, -0.49 | 20, -0.12 |
| 124.7 | A | 4, -0.11 | 18, -0.42 | 10, -0.06 |
| 127.3 | A | 3, -0.11 | 29, -0.73 | 6, -0.04 |
| 128.9 | A | 2, -0.05 | 31, -0.81 | 6, -0.04 |
| 130.4 | A | 1, -0.03 | 38, -0.99 | 3, -0.02 |
| 133.2 | A | 2, -0.06 | 19, -0.52 | 3, -0.02 |
| 135.1 | A | 8, -0.30 | 30, -0.71 | 9, -0.06 |
| 136.8 | A | 11, -0.32 | 26, -0.71 | 5, -0.03 |
| 137.6 | A | 9, -0.26 | 35, -0.88 | 6, -0.04 |
| 138.3 | A | 3, -0.09 | 33, -0.86 | 10, -0.07 |
| 143.4 | A | 4, -0.12 | 23, -0.64 | 6, -0.04 |
| 146.5 | A | 1, -0.03 | 20, -0.54 | 10, -0.07 |
| 147.4 | A | 2, -0.07 | 17, -0.46 | 6, -0.04 |
| 151.7 | A | 3, -0.12 | 18, -0.50 | 4, -0.03 |
| 156.2 | A | 2, -0.06 | 27, -0.80 | 4, -0.03 |
| 158.5 | A | 3, -0.13 | 24, -0.73 | 4, -0.03 |
| 162.5 | A | 17, -0.66 | 25, -0.79 | 4, -0.03 |
| 165.0 | A | 11, -0.49 | 13, -0.42 | 2, -0.02 |
| 166.5 | A | 2, -0.07 | 14, -0.47 | 1, -0.01 |
| 168.5 | A | 2, -0.10 | 21, -0.67 | 2, -0.02 |
| 169.4 | A | 10, -0.40 | 20, -0.64 | 3, -0.02 |
| 171.1 | A | 4, -0.13 | 18, -0.59 | 3, -0.02 |
| 172.4 | A | 3, -0.13 | 18, -0.60 | 2, -0.02 |
| 173.9 | A | 4, -0.21 | 13, -0.43 | 3, -0.03 |
| 176.3 | A | 18, -0.70 | 19, -0.65 | 5, -0.04 |
| 179.8 | A | 5, -0.18 | 11, -0.37 | 7, -0.06 |
| 182.8 | A | 3, -0.13 | 25, -0.87 | 4, -0.03 |
| 183.5 | A | 1, -0.03 | 24, -0.82 | 1, -0.01 |
| 184.8 | A | 1, -0.03 | 22, -0.80 | 2, -0.02 |
| 186.1 | A | 0, -0.01 | 25, -0.85 | 0, 0.00 |
| 188.5 | A | 0, -0.02 | 15, -0.52 | 1, -0.01 |
| 189.5 | A | 5, -0.23 | 17, -0.61 | 1, -0.01 |
| 191.1 | A | 5, -0.21 | 13, -0.51 | 2, -0.02 |
| 193.5 | A | 8, -0.33 | 21, -0.84 | 2, -0.01 |
| 195.4 | A | 1, -0.02 | 20, -0.77 | 5, -0.05 |
| 198.9 | A | 3, -0.15 | 25, -1.08 | 2, -0.02 |
| 200.9 | A | 0, -0.02 | 15, -0.66 | 4, -0.04 |
| 202.5 | A | 1, -0.08 | 30, -1.30 | 3, -0.03 |
| 203.4 | A | 0, 0.00 | 45, -2.11 | 1, -0.01 |
| 203.4 | A | 5, -0.21 | 21, -0.71 | 2, -0.02 |
| 205.0 | A | 0, 0.00 | 42, -1.33 | 1, -0.01 |
| 207.3 | A | 4, -0.19 | 30, -0.91 | 0, 0.00 |
| 208.1 | A | 7, -0.33 | 50, -2.16 | 0, 0.00 |
| 208.9 | A | 2, -0.07 | 34, -1.30 | 1, -0.01 |
| 211.7 | A | 15, -0.74 | 17, -0.50 | 1, -0.01 |
| 214.6 | A | 2, -0.07 | 12, -0.48 | 5, -0.06 |
| 218.7 | A | 6, -0.37 | 20, -0.83 | 3, -0.03 |
| 219.3 | A | 8, -0.22 | 14, -0.57 | 4, -0.04 |
| 226.7 | A | 3, -0.12 | 16, -0.74 | 3, -0.03 |
| 228.7 | A | 3, -0.15 | 27, -1.22 | 4, -0.04 |
| 231.1 | A | 0, -0.01 | 39, -1.74 | 0, 0.00 |
| 234.8 | A | 0, 0.00 | 18, -0.86 | 1, -0.01 |
| 235.7 | A | 3, -0.15 | 27, -1.24 | 1, -0.01 |
| 239.5 | A | 0, -0.02 | 31, -1.53 | 0, 0.00 |
| 242.3 | A | 1, -0.07 | 26, -1.40 | 1, -0.01 |
| 244.1 | A | 3, -0.17 | 28, -1.50 | 0, 0.00 |
| 245.2 | A | 1, -0.06 | 36, -1.69 | 0, -0.01 |
| 247.1 | A | 1, -0.04 | 28, -1.06 | 0, 0.00 |
| 247.9 | A | 0, -0.01 | 29, -1.32 | 0, 0.00 |
| 249.5 | A | 0, -0.02 | 10, -0.34* | 0, 0.00 |
| 249.8 | A | 0, -0.01 | 23, -1.27* | 0, 0.00 |
| 250.3 | A | 0, 0.00 | 2, -0.09 | 0, 0.00 |
| 250.8 | A | 0, -0.02 | 21, -0.71 | 0, 0.00 |
| 254.3 | A | 0, -0.02 | 9, -0.40 | 1, -0.01 |
| 257.4 | A | 0, -0.02 | 18, -0.75 | 1, -0.01 |
| 258.8 | A | 0, -0.02 | 57, -3.04 | 1, -0.01 |
| 260.2 | A | 1, -0.04 | 24, -0.91 | 0, 0.00 |
| 266.6 | A | 0, 0.00 | 11, -0.51 | 1, -0.01 |
| 269.8 | A | 0, 0.00 | 6, -0.29 | 0, 0.00 |
| 273.7 | A | 1, -0.03 | 18, -0.94 | 0, -0.01 |
| 274.6 | A | 0, -0.01 | 10, -0.50 | 0, 0.00 |
| 275.8 | A | 0, -0.01 | 20, -0.92 | 0, -0.01 |
| 278.7 | A | 0, -0.02 | 7, -0.34 | 0, 0.00 |
| 279.1 | A | 0, -0.01 | 5, -0.26 | 0, 0.00 |
| 282.9 | A | 0, -0.01 | 7, -0.36 | 0, 0.00 |
| 294.0 | A | 0, -0.02 | 18, -0.94 | 0, 0.00 |
| 295.7 | A | 0, -0.01 | 16, -0.87 | 0, 0.00 |
| 298.7 | A | 0, -0.02 | 16, -0.84 | 0, 0.00 |
| 303.2 | A | 0, -0.02 | 20, -1.33 | 0, 0.00 |
| 304.7 | A | 1, -0.05 | 9, -0.33 | 0, -0.01 |
| 306.3 | A | 0, 0.00 | 24, -1.34 | 0, 0.00 |
| 310.9 | A | 0, -0.01 | 26, -1.52 | 0, 0.00 |
| 318.0 | A | 0, 0.00 | 14, -0.86 | 0, 0.00 |
| 319.5 | A | 0, -0.02 | 16, -0.95 | 0, 0.00 |
| 323.9 | A | 0, 0.00 | 14, -0.84 | 0, 0.00 |
| 326.8 | A | 0, -0.01 | 18, -1.14 | 0, 0.00 |
| 327.1 | A | 0, 0.00 | 15, -0.94 | 0, 0.00 |
| 327.8 | A | 0, -0.01 | 18, -1.09 | 0, 0.00 |
| 330.0 | A | 0, -0.02 | 16, -0.98 | 0, 0.00 |
| 331.6 | A | 0, 0.00 | 14, -0.89 | 0, 0.00 |
| 333.5 | A | 0, 0.00 | 20, -1.21 | 0, 0.00 |
| 338.4 | A | 0, -0.01 | 18, -1.14 | 0, 0.00 |
| 342.1 | A | 0, -0.01 | 18, -1.12 | 0, 0.00 |
| 348.4 | A | 0, 0.00 | 16, -1.04 | 0, 0.00 |
| 349.2 | A | 0, 0.00 | 16, -1.04 | 0, 0.00 |
| 363.2 | A | 0, -0.03 | 14, -0.96 | 0, 0.00 |
| 366.7 | A | 0, -0.02 | 16, -1.09 | 0, 0.00 |
| 368.1 | A | 0, -0.01 | 18, -1.21 | 0, 0.00 |
| 378.2 | A | 0, 0.00 | 12, -0.86 | 0, 0.00 |
| 379.6 | A | 0, 0.00 | 13, -0.94 | 0, 0.00 |
| 380.9 | A | 0, -0.02 | 11, -0.79 | 0, 0.00 |
| 382.6 | A | 0, 0.00 | 17, -1.19 | 0, 0.00 |
| 386.5 | A | 0, -0.01 | 13, -0.96 | 0, 0.00 |
| 387.5 | A | 0, 0.00 | 14, -0.99 | 0, 0.00 |
| 390.5 | A | 0, 0.00 | 9, -0.62 | 0, 0.00 |
| 393.8 | A | 0, 0.00 | 13, -0.92 | 0, 0.00 |
| 398.8 | A | 0, -0.01 | 12, -0.86 | 0, 0.00 |
| 400.5 | A | 0, -0.01 | 12, -0.90 | 0, 0.00 |
| 401.3 | A | 0, 0.00 | 11, -0.77 | 0, 0.00 |
| 402.6 | A | 0, 0.00 | 12, -0.87 | 0, 0.00 |
| 406.2 | A | 0, -0.01 | 12, -0.89 | 0, 0.00 |
| 410.2 | A | 0, -0.03 | 10, -0.73 | 1, -0.01 |
| 422.9 | A | 0, 0.00 | 8, -0.62 | 0, -0.01 |
| 424.7 | A | 0, 0.00 | 6, -0.50 | 0, 0.00 |
| 428.9 | A | 0, 0.00 | 5, -0.42 | 0, 0.00 |
| 431.5 | A | 0, -0.02 | 7, -0.58 | 0, 0.00 |
| 434.3 | A | 0, 0.00 | 10, -0.77 | 0, 0.00 |
| 443.2 | A | 0, 0.00 | 5, -0.42 | 0, 0.00 |
| 448.0 | A | 0, 0.00 | 5, -0.45 | 0, 0.00 |
| 450.0 | A | 0, 0.00 | 3, -0.29 | 0, 0.00 |
| 454.1 | A | 0, 0.00 | 4, -0.30 | 0, 0.00 |
| 460.8 | A | 0, -0.01 | 1, -0.09 | 0, 0.00 |
| 464.8 | A | 0, 0.00 | 19, -1.61 | 0, 0.00 |
| 478.5 | A | 0, 0.00 | 1, -0.09 | 0, 0.00 |
| 479.8 | A | 0, 0.00 | 1, -0.09 | 0, 0.00 |
| 482.4 | A | 0, 0.00 | 1, -0.07 | 0, 0.00 |
| 497.5 | A | 0, 0.00 | 0, -0.01 | 0, 0.00 |

For a small change of mass, or a mode that the element dominates, and unless the mode mixes with a near one of its own symmetry, a shift is close to ω[√(1 − s(1 − m/m′)) − 1], where m and m′ are the two masses and s is the element's share of the kinetic energy. That is exact for a diatomic molecule, and for any mode to first order in the change of mass. For the mode at 259 cm⁻¹ (A) with ⁶⁸Zn that is 258.8 × [√(1 − 0.569 × 0.0375) − 1] = -2.77 cm⁻¹, against -3.04 from the whole matrix. The shifts are harmonic, and leave out the change of volume and the disorder of a mixture of isotopes.

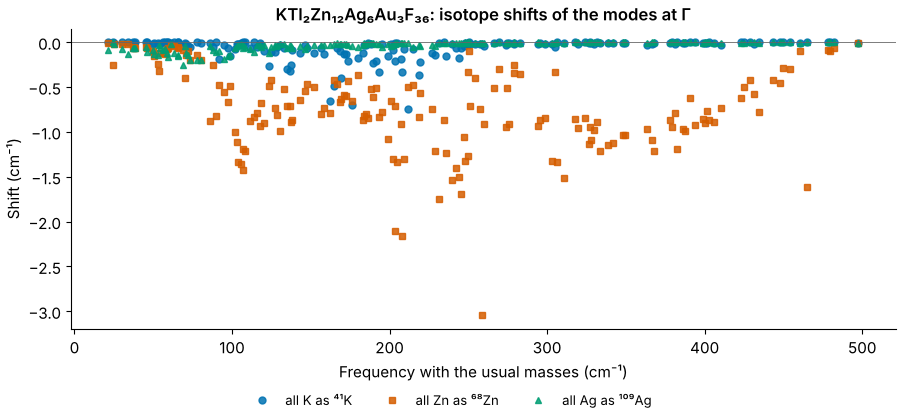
How far each real mode at Γ of polymorph F1-3 of KTl2Zn12Ag6Au3F36 moves when all atoms of one element are given another isotope's mass.
